# Thermal expansion and heat capacity: Mn3Sn2SO9, polymorph S1

The nominal charges in Mn3Sn2SO9 are Mn +4, Sn +4, S -2 and O -2.

The phonons here are calculated in the learned interatomic potential that was used for the structure search.

A harmonic crystal doesn't expand. A real one does because its frequencies change with strain, so that straining it can lower the phonons' free energy at the cost of some elastic energy. Two routes are taken. The first expands to first order about the static structure, which gives every direction. The second finds the least of the free energy over several volumes, which also gives the bulk modulus against temperature, but it keeps the static shape of the cell at each volume. Neither includes the change of frequency that the phonons' own amplitudes bring.

## Polymorph S1

The structure (C2, 30 atoms) was taken from DFT and relaxed again in the learned potential, since phonons need a structure at rest in the forces that are used. Its volume went from 12.366 to 12.324 Å³ per atom, a change of −0.3%, and the furthest that an atom moved within the cell was 0.026 Å. The conventional cell is then a = 16.108, b = 5.331 and c = 8.680 Å, with α = 90.0°, β = 97.2° and γ = 90.0°.

The force constants come from moving each of the 30 atoms of the primitive cell by ±0.02 Å along three axes, in a supercell of 3360 atoms whose shortest repeat is 36.0 Å. On a mesh of 12×8×6 wave vectors, which avoids Γ, the frequencies reach 31.82 THz and average 11.06 THz. The lowest is 0.31 THz, so none is imaginary.

The mesh's modes are spread as follows, per atom of the crystal. Each mode is divided among the elements by their shares of its kinetic energy.

| Frequency (THz) | All | O | S | Mn | Sn |
| --- | --- | --- | --- | --- | --- |
| 0.00 to 1.06 | 0.0074 | 0.0018 | 0.0004 | 0.0021 | 0.0031 |
| 1.06 to 2.12 | 0.0529 | 0.0113 | 0.0020 | 0.0175 | 0.0221 |
| 2.12 to 3.18 | 0.1646 | 0.0350 | 0.0097 | 0.0702 | 0.0498 |
| 3.18 to 4.24 | 0.2747 | 0.0759 | 0.0191 | 0.1104 | 0.0693 |
| 4.24 to 5.30 | 0.2571 | 0.0672 | 0.0170 | 0.1174 | 0.0555 |
| 5.30 to 6.36 | 0.1778 | 0.0507 | 0.0073 | 0.0834 | 0.0364 |
| 6.36 to 7.42 | 0.2274 | 0.0966 | 0.0092 | 0.0795 | 0.0421 |
| 7.42 to 8.49 | 0.1980 | 0.0987 | 0.0158 | 0.0477 | 0.0358 |
| 8.49 to 9.55 | 0.1888 | 0.1156 | 0.0074 | 0.0348 | 0.0309 |
| 9.55 to 10.61 | 0.1589 | 0.1212 | 0.0060 | 0.0213 | 0.0104 |
| 10.61 to 11.67 | 0.0895 | 0.0812 | 0.0012 | 0.0031 | 0.0039 |
| 11.67 to 12.73 | 0.1068 | 0.0973 | 0.0012 | 0.0029 | 0.0055 |
| 12.73 to 13.79 | 0.1013 | 0.0932 | 0.0012 | 0.0019 | 0.0050 |
| 13.79 to 14.85 | 0.0704 | 0.0648 | 0.0008 | 0.0009 | 0.0039 |
| 14.85 to 15.91 | 0.1574 | 0.1414 | 0.0109 | 0.0016 | 0.0034 |
| 15.91 to 16.97 | 0.1623 | 0.1504 | 0.0042 | 0.0012 | 0.0065 |
| 16.97 to 18.03 | 0.1049 | 0.0957 | 0.0015 | 0.0008 | 0.0069 |
| 18.03 to 19.09 | 0.1602 | 0.1381 | 0.0153 | 0.0015 | 0.0053 |
| 19.09 to 20.15 | 0.1065 | 0.0987 | 0.0037 | 0.0012 | 0.0029 |
| 21.21 to 22.27 | 0.0333 | 0.0316 | 0.0006 | 0.0002 | 0.0010 |
| 24.40 to 25.46 | 0.0574 | 0.0368 | 0.0202 | 0.0002 | 0.0002 |
| 25.46 to 26.52 | 0.0093 | 0.0060 | 0.0032 | 0.0000 | 0.0000 |
| 26.52 to 27.58 | 0.0667 | 0.0454 | 0.0212 | 0.0001 | 0.0000 |
| 30.76 to 31.82 | 0.0667 | 0.0455 | 0.0211 | 0.0001 | 0.0000 |

### Heat capacity and entropy

With x = hν/kT, a mode adds k·x²eˣ/(eˣ − 1)² to the heat capacity, k[x/(eˣ − 1) − ln(1 − e⁻ˣ)] to the entropy, and hν/2 + kT ln(1 − e⁻ˣ) to the free energy. These are averaged over the mesh, and given per atom. The mean square frequency is 170.93 THz², which corresponds to a Debye temperature of (h/k)·√(5⟨ν²⟩/3) = 810 K.

| T (K) | Free energy (meV) | Energy (meV) | Entropy (k) | Cv (k) | Cv (J/(g K)) |
| --- | --- | --- | --- | --- | --- |
| 0 | 68.63 | 68.63 | 0.0000 | 0.0000 | 0.0000 |
| 30 | 68.60 | 68.71 | 0.0391 | 0.1129 | 0.0243 |
| 40 | 68.55 | 68.85 | 0.0862 | 0.2241 | 0.0483 |
| 50 | 68.45 | 69.10 | 0.1497 | 0.3510 | 0.0757 |
| 75 | 67.92 | 70.20 | 0.3537 | 0.6744 | 0.1455 |
| 100 | 66.91 | 71.98 | 0.5889 | 0.9685 | 0.2089 |
| 125 | 65.37 | 74.35 | 0.8333 | 1.2259 | 0.2644 |
| 150 | 63.32 | 77.24 | 1.0771 | 1.4498 | 0.3127 |
| 200 | 57.65 | 84.30 | 1.5461 | 1.8104 | 0.3904 |
| 250 | 50.04 | 92.70 | 1.9801 | 2.0757 | 0.4477 |
| 300 | 40.64 | 102.09 | 2.3767 | 2.2704 | 0.4897 |
| 350 | 29.61 | 112.19 | 2.7381 | 2.4144 | 0.5207 |
| 400 | 17.09 | 122.84 | 3.0678 | 2.5224 | 0.5440 |
| 450 | 3.22 | 133.89 | 3.3699 | 2.6047 | 0.5617 |
| 500 | −11.91 | 145.26 | 3.6478 | 2.6683 | 0.5755 |
| 600 | −45.53 | 168.67 | 4.1428 | 2.7583 | 0.5949 |
| 700 | −83.12 | 192.71 | 4.5727 | 2.8169 | 0.6075 |
| 800 | −124.19 | 217.16 | 4.9516 | 2.8569 | 0.6161 |
| 900 | −168.35 | 241.91 | 5.2899 | 2.8853 | 0.6223 |
| 1000 | −215.27 | 266.87 | 5.5950 | 2.9061 | 0.6267 |

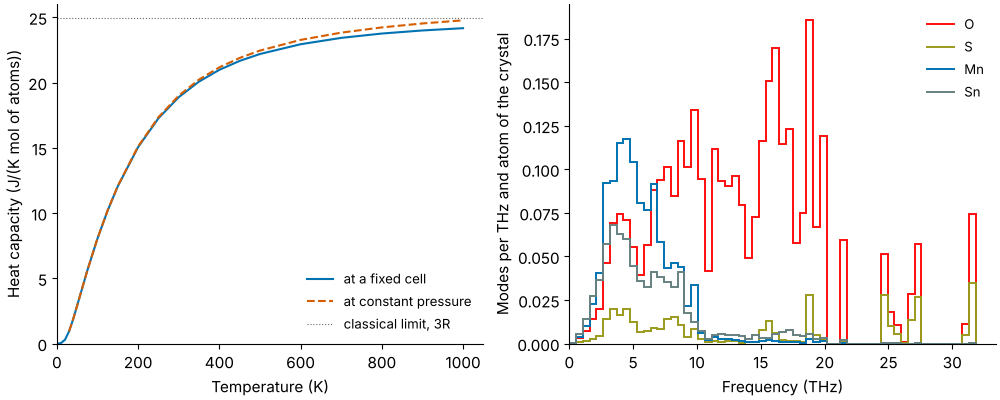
The lattice's heat capacity in S1 (left), and the density of the phonons from which it comes, divided among the elements by their shares of each mode's kinetic energy (right).

### Stiffness

The cell was strained by ±0.6% in each of the six Voigt directions, with shears as engineering strains, and its atoms were relaxed each time. x, y and z are the Cartesian axes in which the conventional cell's unit vectors are a = (1.000, 0.000, 0.000), b = (0.000, 1.000, 0.000), c = (−0.126, 0.000, 0.992). Stresses are in GPa, and positive in tension.

| Strain | xx | yy | zz | yz | xz | xy | Energy (meV/atom) | Largest shift (Å) |
| --- | --- | --- | --- | --- | --- | --- | --- | --- |
| +xx | 0.892 | 0.374 | 0.506 | 0.000 | −0.001 | 0.000 | 0.209 | 0.012 |
| −xx | −0.916 | −0.396 | −0.531 | 0.000 | 0.004 | 0.000 | 0.213 | 0.011 |
| +yy | 0.375 | 1.401 | 0.453 | 0.000 | −0.008 | 0.000 | 0.325 | 0.013 |
| −yy | −0.395 | −1.439 | −0.474 | 0.000 | 0.015 | 0.000 | 0.333 | 0.013 |
| +zz | 0.509 | 0.459 | 1.008 | 0.000 | −0.113 | 0.000 | 0.233 | 0.014 |
| −zz | −0.527 | −0.468 | −1.029 | 0.000 | 0.126 | 0.000 | 0.239 | 0.015 |
| +yz | −0.002 | −0.003 | 0.002 | 0.316 | 0.000 | 0.015 | 0.075 | 0.017 |
| −yz | −0.001 | −0.003 | 0.002 | −0.316 | 0.000 | −0.015 | 0.075 | 0.017 |
| +xz | −0.004 | −0.012 | −0.119 | 0.000 | 0.187 | 0.000 | 0.045 | 0.014 |
| −xz | 0.001 | 0.011 | 0.121 | 0.000 | −0.189 | 0.000 | 0.046 | 0.014 |
| +xy | −0.003 | −0.004 | −0.002 | 0.015 | −0.002 | 0.165 | 0.040 | 0.012 |
| −xy | −0.003 | −0.004 | −0.002 | −0.015 | −0.002 | −0.165 | 0.040 | 0.012 |

Each column of the stiffness is the difference between two such stresses over 0.012. So C₁₁ = (0.892 − (−0.916))/0.012 = 150.7 GPa. Making the matrix symmetric and giving it the relaxed structure's symmetry changes no entry by more than 0.1 GPa.

| C (GPa) | xx | yy | zz | yz | xz | xy |
| --- | --- | --- | --- | --- | --- | --- |
| xx | 150.7 | 64.2 | 86.4 | 0.0 | −0.4 | 0.0 |
| yy | 64.2 | 236.7 | 77.3 | 0.0 | −1.9 | 0.0 |
| zz | 86.4 | 77.3 | 169.7 | 0.0 | −19.9 | 0.0 |
| yz | 0.0 | 0.0 | 0.0 | 52.6 | 0.0 | 2.5 |
| xz | −0.4 | −1.9 | −19.9 | 0.0 | 31.3 | 0.0 |
| xy | 0.0 | 0.0 | 0.0 | 2.5 | 0.0 | 27.6 |

Its least eigenvalue is 26.4 GPa, so it resists every strain. Its inverse is the compliance S, and one over the sum of S's upper left nine entries is the static bulk modulus under even pressure, 108.3 GPa.

### Grüneisen parameters

The force constants were calculated again in each of the twelve strained cells. A mode with eigenvector e and angular frequency ω then has γᵢ = −⟨e|∂D/∂εᵢ|e⟩/(2ω²) = −∂ln ω/∂εᵢ, where D is the dynamical matrix, and its volume parameter is the mean of γ along x, y and z. The optical modes at Γ are these. Each tensor is given the relaxed structure's symmetry, since a supercell can have less. Modes within 0.005 THz share their mean. No separate long-range electric term is added to the phonons, so the splitting of longitudinal from transverse optical modes is missing at Γ and rough near it.

| Mode | THz | Mostly | γ xx | γ yy | γ zz | γ volume |
| --- | --- | --- | --- | --- | --- | --- |
| 4 | 2.32 | Mn 42% | 3.13 | 5.42 | −0.33 | 2.74 |
| 5 | 2.57 | Mn 55% | 1.56 | −0.01 | −2.09 | −0.18 |
| 6 | 2.82 | Sn 38% | 0.38 | −1.01 | −0.88 | −0.50 |
| 7 | 2.96 | Mn 35% | 1.84 | 0.56 | 0.17 | 0.86 |
| 8 | 3.08 | Mn 52% | −0.82 | −0.96 | −0.73 | −0.84 |
| 9 | 3.37 | O 61% | 2.33 | −1.92 | −0.82 | −0.14 |
| 10 | 3.54 | Mn 51% | 1.59 | 0.37 | −0.26 | 0.57 |
| 11 | 3.68 | Mn 40% | 0.86 | 1.09 | −0.14 | 0.60 |
| 12 | 3.83 | Mn 52% | 0.98 | 0.85 | 0.59 | 0.81 |
| 13 | 3.93 | Sn 41% | 0.55 | −0.42 | 0.71 | 0.28 |
| 14 | 4.06 | Mn 61% | 1.47 | 1.81 | 0.52 | 1.27 |
| 15 | 4.16 | Mn 34% | 0.92 | −0.43 | 0.29 | 0.26 |
| 16 | 4.34 | Mn 68% | 1.78 | 0.54 | 1.18 | 1.16 |
| 17 | 4.39 | O 40% | 2.12 | 0.47 | 0.99 | 1.19 |
| 18 | 4.64 | Mn 61% | 1.14 | 1.92 | 1.35 | 1.47 |
| 19 | 4.72 | Mn 48% | 1.40 | 0.73 | 0.84 | 0.99 |
| 20 | 4.81 | Mn 41% | 0.84 | 0.78 | 1.12 | 0.92 |
| 21 | 4.97 | Mn 42% | 1.75 | 1.17 | 1.63 | 1.51 |
| 22 | 5.19 | Mn 46% | 0.95 | 0.45 | 0.92 | 0.77 |
| 23 | 5.29 | Mn 58% | 1.67 | 1.18 | 0.76 | 1.21 |
| 24 | 5.60 | Sn 44% | 0.89 | 1.43 | 0.29 | 0.87 |
| 25 | 5.80 | Mn 54% | 0.91 | 0.16 | 0.98 | 0.68 |
| 26 | 5.95 | Mn 39% | 1.16 | 0.52 | 1.15 | 0.94 |
| 27 | 6.22 | O 47% | 0.74 | 1.06 | 1.52 | 1.11 |
| 28 | 6.40 | Mn 57% | 1.53 | 0.79 | 1.23 | 1.18 |
| 29 | 6.42 | Mn 55% | 1.29 | 1.23 | 0.94 | 1.16 |
| 30 | 6.51 | Mn 51% | 1.39 | 1.31 | 1.14 | 1.28 |
| 31 | 6.85 | O 55% | 1.22 | 1.19 | 1.86 | 1.42 |
| 32 | 6.87 | O 57% | 1.47 | 0.89 | 1.07 | 1.14 |
| 33 | 6.99 | Mn 49% | 1.43 | 1.03 | 1.15 | 1.20 |
| 34 | 7.17 | Mn 45% | 1.14 | 1.20 | 0.56 | 0.96 |
| 35 | 7.35 | O 55% | 0.89 | 0.11 | 1.31 | 0.77 |
| 36 | 7.42 | O 70% | 1.08 | 0.81 | 0.55 | 0.82 |
| 37 | 7.59 | O 50% | 1.44 | 0.75 | 1.02 | 1.07 |
| 38 | 7.72 | O 44% | 0.54 | 1.43 | 0.74 | 0.91 |
| 39 | 7.79 | O 38% | 1.38 | 1.32 | 1.21 | 1.30 |
| 40 | 8.40 | O 64% | 1.76 | 1.76 | 1.77 | 1.76 |
| 41 | 8.41 | O 57% | 1.76 | 1.76 | 1.77 | 1.76 |
| 42 | 8.58 | O 50% | 0.69 | 1.32 | 1.12 | 1.04 |
| 43 | 8.67 | Sn 55% | 0.54 | 0.71 | 0.55 | 0.60 |
| 44 | 9.00 | O 72% | 0.95 | 1.18 | 1.15 | 1.10 |
| 45 | 9.31 | O 42% | 0.95 | 1.59 | 0.75 | 1.10 |
| 46 | 9.37 | O 84% | 0.60 | 0.30 | 1.27 | 0.72 |
| 47 | 9.59 | O 75% | 1.62 | 1.21 | 0.87 | 1.23 |
| 48 | 9.71 | O 76% | 1.35 | 1.04 | 1.21 | 1.20 |
| 49 | 9.86 | O 71% | 0.36 | 0.05 | 0.93 | 0.45 |
| 50 | 10.28 | O 88% | 0.53 | 0.66 | 0.64 | 0.61 |
| 51 | 10.50 | O 86% | 0.80 | 0.52 | 0.86 | 0.73 |
| 52 | 10.71 | O 83% | 0.73 | 0.63 | 1.01 | 0.79 |
| 53 | 11.29 | O 81% | 1.90 | 1.88 | 1.51 | 1.76 |
| 54 | 11.54 | O 88% | 1.06 | 0.90 | 0.90 | 0.95 |
| 55 | 11.74 | O 93% | 1.09 | 1.49 | 0.94 | 1.17 |
| 56 | 12.14 | O 92% | 1.76 | 1.77 | 1.08 | 1.54 |
| 57 | 12.20 | O 91% | 1.22 | 1.13 | 1.25 | 1.20 |
| 58 | 12.82 | O 93% | 1.24 | 1.03 | 1.03 | 1.10 |
| 59 | 12.92 | O 91% | 1.20 | 1.04 | 0.93 | 1.06 |
| 60 | 13.11 | O 94% | 0.84 | 0.77 | 1.13 | 0.91 |
| 61 | 13.39 | O 96% | 0.95 | 1.43 | 0.80 | 1.06 |
| 62 | 14.62 | O 85% | 0.88 | 0.83 | 0.88 | 0.86 |
| 63 | 14.85 | O 96% | 0.80 | 0.68 | 0.96 | 0.81 |
| 64 | 15.31 | O 94% | 0.73 | 1.34 | 0.94 | 1.01 |
| 65 | 15.34 | O 86% | 0.44 | 0.75 | 0.68 | 0.62 |
| 66 | 15.42 | O 97% | 0.76 | 1.27 | 0.88 | 0.97 |
| 67 | 15.55 | O 86% | 0.40 | 0.78 | 0.51 | 0.56 |
| 68 | 15.79 | O 92% | 0.59 | 0.97 | 1.00 | 0.85 |
| 69 | 15.90 | O 88% | 0.66 | 1.32 | 0.69 | 0.89 |
| 70 | 15.96 | O 92% | 0.47 | 0.73 | 0.60 | 0.60 |
| 71 | 16.80 | O 96% | 1.02 | 1.49 | 0.78 | 1.10 |
| 72 | 16.90 | O 94% | 0.88 | 1.04 | 0.93 | 0.95 |
| 73 | 17.10 | O 92% | 0.70 | 1.14 | 1.12 | 0.98 |
| 74 | 17.25 | O 86% | 0.43 | 1.38 | 0.42 | 0.74 |
| 75 | 17.31 | O 91% | 0.75 | 0.93 | 0.65 | 0.78 |
| 76 | 18.13 | O 94% | 0.64 | 1.72 | 0.60 | 0.99 |
| 77 | 18.50 | O 97% | 0.63 | 1.45 | 0.65 | 0.91 |
| 78 | 18.80 | O 81% | 0.57 | 0.87 | 0.70 | 0.71 |
| 79 | 18.83 | O 92% | 0.67 | 1.23 | 0.72 | 0.87 |
| 80 | 19.13 | O 79% | 0.32 | 0.82 | 0.68 | 0.60 |
| 81 | 19.19 | O 86% | 0.80 | 1.08 | 0.73 | 0.87 |
| 82 | 19.71 | O 96% | 1.07 | 0.92 | 1.12 | 1.04 |
| 83 | 19.91 | O 95% | 0.91 | 0.92 | 1.00 | 0.94 |
| 84 | 21.34 | O 94% | 0.77 | 0.78 | 1.18 | 0.91 |
| 85 | 24.66 | O 64% | 0.25 | 0.40 | 0.70 | 0.45 |
| 86 | 25.06 | O 64% | 0.34 | 0.48 | 0.74 | 0.52 |
| 87 | 26.65 | O 68% | 0.25 | 0.31 | 0.76 | 0.44 |
| 88 | 27.17 | O 66% | 0.21 | 0.31 | 0.65 | 0.39 |
| 89 | 31.16 | O 69% | 0.28 | 0.27 | 0.27 | 0.28 |
| 90 | 31.38 | O 69% | 0.40 | 0.26 | 0.24 | 0.30 |

Over the whole mesh, with the branches numbered by frequency at each wave vector:

| Branch | Range (THz) | Mean γ | Its standard deviation | Heat capacity at 300 K (k) | Mostly |
| --- | --- | --- | --- | --- | --- |
| 1 | 0.31 to 2.28 | 1.05 | 0.86 | 0.994 | Sn 42% |
| 2 | 0.44 to 2.43 | 0.76 | 0.39 | 0.992 | Sn 40% |
| 3 | 0.75 to 2.85 | 0.97 | 0.67 | 0.988 | Mn 39% |
| 4 | 2.04 to 2.95 | 0.96 | 0.61 | 0.985 | Mn 42% |
| 5 | 2.36 to 3.04 | 0.63 | 0.57 | 0.983 | Mn 44% |
| 6 | 2.70 to 3.17 | 0.50 | 0.35 | 0.981 | Mn 44% |
| 7 | 2.90 to 3.44 | 0.43 | 0.38 | 0.979 | Mn 42% |
| 8 | 3.09 to 3.49 | 0.33 | 0.29 | 0.977 | Mn 36% |
| 9 | 3.21 to 3.59 | 0.43 | 0.25 | 0.976 | Mn 36% |
| 10 | 3.34 to 3.73 | 0.55 | 0.27 | 0.974 | Mn 37% |
| 11 | 3.42 to 3.84 | 0.63 | 0.27 | 0.972 | Mn 36% |
| 12 | 3.59 to 3.94 | 0.63 | 0.20 | 0.969 | Mn 45% |
| 13 | 3.86 to 4.07 | 0.63 | 0.24 | 0.967 | Mn 43% |
| 14 | 3.98 to 4.19 | 0.72 | 0.20 | 0.965 | Mn 43% |
| 15 | 4.09 to 4.31 | 0.72 | 0.18 | 0.963 | Mn 45% |
| 16 | 4.17 to 4.42 | 0.86 | 0.22 | 0.962 | Mn 42% |
| 17 | 4.34 to 4.56 | 0.87 | 0.18 | 0.959 | Mn 42% |
| 18 | 4.38 to 4.70 | 0.79 | 0.26 | 0.957 | Mn 44% |
| 19 | 4.58 to 4.84 | 0.88 | 0.18 | 0.954 | Mn 45% |
| 20 | 4.67 to 4.99 | 0.95 | 0.18 | 0.952 | Mn 45% |
| 21 | 4.86 to 5.09 | 1.01 | 0.25 | 0.949 | Mn 45% |
| 22 | 4.99 to 5.28 | 0.99 | 0.17 | 0.946 | Mn 50% |
| 23 | 5.10 to 5.52 | 1.02 | 0.14 | 0.943 | Mn 54% |
| 24 | 5.21 to 5.63 | 1.07 | 0.14 | 0.939 | Mn 51% |
| 25 | 5.48 to 5.83 | 1.03 | 0.16 | 0.935 | Mn 48% |
| 26 | 5.65 to 6.08 | 1.00 | 0.21 | 0.929 | Mn 42% |
| 27 | 5.97 to 6.30 | 1.03 | 0.22 | 0.924 | Mn 46% |
| 28 | 6.09 to 6.41 | 1.12 | 0.13 | 0.920 | Mn 45% |
| 29 | 6.27 to 6.56 | 1.13 | 0.12 | 0.916 | Mn 42% |
| 30 | 6.41 to 6.67 | 1.12 | 0.13 | 0.913 | Mn 45% |
| 31 | 6.63 to 6.86 | 1.04 | 0.21 | 0.909 | O 45% |
| 32 | 6.70 to 6.98 | 1.07 | 0.15 | 0.905 | O 42% |
| 33 | 6.92 to 7.20 | 1.08 | 0.12 | 0.901 | O 46% |
| 34 | 7.07 to 7.29 | 1.04 | 0.17 | 0.897 | O 47% |
| 35 | 7.21 to 7.54 | 1.05 | 0.19 | 0.892 | O 53% |
| 36 | 7.41 to 7.71 | 0.98 | 0.12 | 0.887 | O 55% |
| 37 | 7.51 to 7.81 | 0.98 | 0.10 | 0.884 | O 55% |
| 38 | 7.70 to 8.03 | 1.32 | 0.23 | 0.878 | O 45% |
| 39 | 7.80 to 8.19 | 1.31 | 0.24 | 0.873 | O 41% |
| 40 | 8.19 to 8.41 | 1.41 | 0.26 | 0.865 | O 50% |
| 41 | 8.31 to 8.65 | 1.50 | 0.22 | 0.861 | O 50% |
| 42 | 8.41 to 8.81 | 1.33 | 0.22 | 0.856 | O 46% |
| 43 | 8.57 to 8.91 | 1.17 | 0.21 | 0.852 | O 52% |
| 44 | 8.78 to 9.06 | 0.94 | 0.15 | 0.847 | O 69% |
| 45 | 8.94 to 9.28 | 1.00 | 0.14 | 0.842 | O 66% |
| 46 | 9.09 to 9.50 | 0.84 | 0.17 | 0.835 | O 74% |
| 47 | 9.37 to 9.68 | 0.89 | 0.16 | 0.826 | O 70% |
| 48 | 9.61 to 9.80 | 1.05 | 0.15 | 0.820 | O 72% |
| 49 | 9.78 to 9.94 | 0.99 | 0.20 | 0.816 | O 66% |
| 50 | 9.95 to 10.51 | 0.68 | 0.07 | 0.807 | O 83% |
| 51 | 10.07 to 11.04 | 0.77 | 0.11 | 0.797 | O 85% |
| 52 | 10.32 to 11.29 | 0.88 | 0.14 | 0.789 | O 87% |
| 53 | 11.10 to 11.56 | 1.21 | 0.12 | 0.765 | O 92% |
| 54 | 11.51 to 11.73 | 1.01 | 0.11 | 0.756 | O 92% |
| 55 | 11.72 to 12.15 | 1.25 | 0.13 | 0.743 | O 91% |
| 56 | 12.05 to 12.40 | 1.27 | 0.11 | 0.735 | O 91% |
| 57 | 12.24 to 12.72 | 1.23 | 0.12 | 0.725 | O 91% |
| 58 | 12.61 to 13.01 | 1.21 | 0.09 | 0.712 | O 92% |
| 59 | 12.87 to 13.41 | 0.97 | 0.08 | 0.700 | O 90% |
| 60 | 13.14 to 13.75 | 1.04 | 0.06 | 0.687 | O 93% |
| 61 | 13.44 to 14.33 | 0.99 | 0.06 | 0.670 | O 93% |
| 62 | 14.31 to 14.79 | 0.97 | 0.06 | 0.650 | O 91% |
| 63 | 14.66 to 15.13 | 0.88 | 0.08 | 0.636 | O 94% |
| 64 | 15.12 to 15.30 | 0.72 | 0.12 | 0.624 | O 89% |
| 65 | 15.29 to 15.53 | 0.69 | 0.08 | 0.617 | O 87% |
| 66 | 15.46 to 15.63 | 0.62 | 0.11 | 0.612 | O 87% |
| 67 | 15.54 to 15.98 | 0.71 | 0.13 | 0.602 | O 94% |
| 68 | 15.77 to 16.10 | 0.77 | 0.09 | 0.596 | O 93% |
| 69 | 15.92 to 16.28 | 0.86 | 0.09 | 0.592 | O 93% |
| 70 | 15.97 to 16.51 | 0.98 | 0.08 | 0.583 | O 92% |
| 71 | 16.42 to 16.81 | 0.99 | 0.08 | 0.571 | O 92% |
| 72 | 16.68 to 17.11 | 0.88 | 0.12 | 0.563 | O 92% |
| 73 | 16.98 to 17.37 | 0.88 | 0.10 | 0.554 | O 93% |
| 74 | 17.13 to 17.56 | 0.93 | 0.08 | 0.548 | O 92% |
| 75 | 17.34 to 17.92 | 0.91 | 0.04 | 0.533 | O 89% |
| 76 | 18.16 to 18.44 | 0.98 | 0.02 | 0.512 | O 92% |
| 77 | 18.46 to 18.69 | 0.83 | 0.04 | 0.501 | O 91% |
| 78 | 18.65 to 18.93 | 0.80 | 0.09 | 0.496 | O 87% |
| 79 | 18.82 to 19.04 | 0.65 | 0.13 | 0.490 | O 81% |
| 80 | 18.98 to 19.15 | 0.60 | 0.06 | 0.485 | O 79% |
| 81 | 19.21 to 19.47 | 0.90 | 0.07 | 0.476 | O 91% |
| 82 | 19.72 to 19.93 | 1.00 | 0.04 | 0.461 | O 94% |
| 83 | 19.84 to 20.09 | 0.99 | 0.03 | 0.455 | O 95% |
| 84 | 21.29 to 21.68 | 0.91 | 0.01 | 0.409 | O 95% |
| 85 | 24.47 to 24.76 | 0.47 | 0.02 | 0.315 | O 65% |
| 86 | 24.68 to 26.04 | 0.48 | 0.03 | 0.299 | O 64% |
| 87 | 26.66 to 27.24 | 0.42 | 0.02 | 0.257 | O 68% |
| 88 | 27.14 to 27.48 | 0.40 | 0.01 | 0.248 | O 68% |
| 89 | 31.18 to 31.69 | 0.29 | 0.01 | 0.167 | O 68% |
| 90 | 31.38 to 31.82 | 0.29 | 0.00 | 0.165 | O 68% |

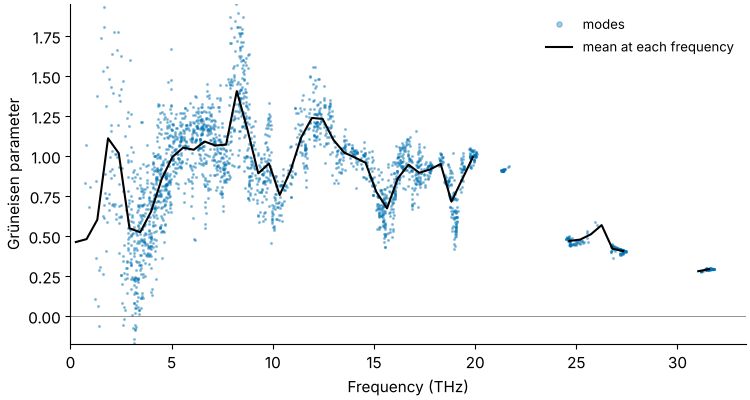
The volume Grüneisen parameters of 2,500 modes of S1 picked at random from the mesh, of which 20 lie outside the plot. A positive one softens as the crystal swells. Modes with a negative one hold 1.0% of the heat capacity at 300 K.

### Expansion to first order

Warming at a fixed cell builds up a thermal pressure, positive in compression, whose slope with temperature is Σ c·γᵢ/V over the modes, where c is a mode's heat capacity. Letting the cell yield turns that into α = S·Σ c·γ/V. At 300 K, Cv = 2.2704 k per atom and V = 12.324 Å³ per atom, so Cv/V = 2.5436 MPa/K.

| Direction | γ, weighted by heat capacity | Thermal pressure's slope (MPa/K) | α (10⁻⁶/K) |
| --- | --- | --- | --- |
| xx | 1.041 | 2.647 | 13.83 |
| yy | 0.900 | 2.290 | 5.02 |
| zz | 0.801 | 2.038 | 2.79 |
| yz | 0.000 | 0.000 | 0.00 |
| xz | −0.016 | −0.041 | 0.97 |
| xy | 0.000 | 0.000 | 0.00 |

The first three add up to a volume coefficient of 21.6×10⁻⁶/K, and the shears are engineering strains. The tensor's principal values are 2.8, 5.0, 13.9×10⁻⁶/K. Zero-point motion alone swells the static cell by 0.68% in volume. The heat capacity at constant pressure adds T·V·α·C·α, which is 0.0144 k per atom at 300 K.

| T (K) | γ = αBV/Cv | α along a (10⁻⁶/K) | along b | along c | α volume | Volume over the static one (%) | Cp (J/(K mol of atoms)) |
| --- | --- | --- | --- | --- | --- | --- | --- |
| 30 | 0.764 | 1.30 | 0.49 | −0.81 | 0.89 | 0.678 | 0.939 |
| 40 | 0.790 | 2.37 | 0.69 | −1.14 | 1.83 | 0.679 | 1.864 |
| 50 | 0.819 | 3.46 | 0.86 | −1.28 | 2.97 | 0.682 | 2.919 |
| 75 | 0.877 | 5.90 | 1.32 | −1.10 | 6.12 | 0.693 | 5.611 |
| 100 | 0.909 | 7.82 | 1.83 | −0.56 | 9.11 | 0.712 | 8.061 |
| 125 | 0.925 | 9.31 | 2.37 | 0.05 | 11.73 | 0.738 | 10.209 |
| 150 | 0.931 | 10.47 | 2.88 | 0.62 | 13.97 | 0.770 | 12.081 |
| 200 | 0.932 | 12.10 | 3.80 | 1.58 | 17.46 | 0.849 | 15.106 |
| 250 | 0.927 | 13.14 | 4.50 | 2.31 | 19.91 | 0.943 | 17.344 |
| 300 | 0.922 | 13.83 | 5.02 | 2.84 | 21.64 | 1.047 | 18.997 |
| 350 | 0.916 | 14.30 | 5.40 | 3.24 | 22.89 | 1.159 | 20.230 |
| 400 | 0.912 | 14.63 | 5.69 | 3.54 | 23.80 | 1.276 | 21.164 |
| 450 | 0.908 | 14.88 | 5.90 | 3.77 | 24.48 | 1.396 | 21.883 |
| 500 | 0.906 | 15.06 | 6.06 | 3.95 | 25.00 | 1.520 | 22.448 |
| 600 | 0.901 | 15.31 | 6.29 | 4.20 | 25.72 | 1.774 | 23.266 |
| 700 | 0.898 | 15.47 | 6.43 | 4.36 | 26.18 | 2.034 | 23.822 |
| 800 | 0.896 | 15.57 | 6.53 | 4.47 | 26.49 | 2.297 | 24.223 |
| 900 | 0.895 | 15.64 | 6.60 | 4.55 | 26.71 | 2.563 | 24.526 |
| 1000 | 0.894 | 15.70 | 6.65 | 4.60 | 26.87 | 2.831 | 24.765 |

Under 30 K the mesh is too coarse for the few modes that count.

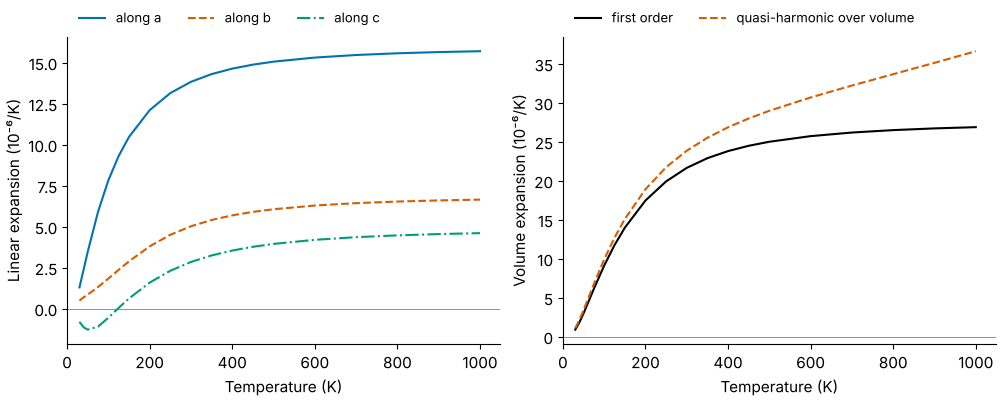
The coefficients of thermal expansion of S1, along the conventional cell's axes to first order (left) and of its volume (right). The quasi-harmonic curve ends where its least free energy leaves the volumes in the fit, or at 1,000 K.

### The quasi-harmonic approximation over volume

At each of these volumes the cell's shape and the atoms were relaxed in the static potential, and the phonons were calculated again. Energies are in meV per atom, the static one being measured from the static minimum.

| Change (%) | Volume (Å³/atom) | Static energy | Static pressure (GPa) | Lowest mode (THz) | Mean (THz) | Phonons' free energy at 0 K | 300 K | 600 K | 900 K | In the fit |
| --- | --- | --- | --- | --- | --- | --- | --- | --- | --- | --- |
| −3.5 | 11.892 | 5.37 | 4.083 | 0.30 | 11.381 | 70.60 | 43.60 | −40.58 | −161.22 | yes |
| −2.0 | 12.077 | 1.72 | 2.266 | 0.30 | 11.247 | 69.77 | 42.39 | −42.58 | −164.09 | yes |
| −1.0 | 12.200 | 0.42 | 1.108 | 0.31 | 11.155 | 69.20 | 41.52 | −44.06 | −166.22 | yes |
| 0.0 | 12.324 | 0.00 | 0.000 | 0.31 | 11.063 | 68.63 | 40.64 | −45.53 | −168.35 | yes |
| 1.0 | 12.447 | 0.41 | −1.057 | 0.31 | 10.973 | 68.07 | 39.77 | −47.01 | −170.48 | yes |
| 2.0 | 12.570 | 1.61 | −2.061 | 0.30 | 10.883 | 67.51 | 38.88 | −48.53 | −172.68 | yes |
| 3.5 | 12.755 | 4.81 | −3.463 | 0.30 | 10.750 | 66.69 | 37.52 | −50.89 | −176.11 | yes |
| 5.0 | 12.940 | 9.56 | −4.746 | 0.30 | 10.625 | 65.91 | 36.23 | −53.12 | −179.35 | yes |
| 7.0 | 13.186 | 18.07 | −6.288 | 0.29 | 10.457 | 64.87 | 34.34 | −56.46 | −184.23 | yes |
| 9.5 | 13.494 | 31.80 | −7.945 | 0.27 | 10.257 | 63.63 | 31.89 | −60.86 | −190.68 | yes |

The static energy is fitted by a third-order Birch–Murnaghan curve, which gives the calculated pressures within 0.08 GPa, and the phonons' free energy by a parabola, which misses it at 300 K by at most 0.045 meV per atom. Their sum F is least at the equilibrium volume. There B = V·∂²F/∂V², α = (∂s/∂V)/B with s the entropy, and Cp = Cv + T·V·B·α².

| T (K) | Volume (Å³/atom) | B (GPa) | α volume (10⁻⁶/K) | The same to first order | Cp (J/(K mol of atoms)) |
| --- | --- | --- | --- | --- | --- |
| 0 | 12.4054 | 105.7 | 0.0 | 0.0 | 0.000 |
| 50 | 12.4062 | 105.5 | 3.4 | 3.0 | 2.948 |
| 75 | 12.4078 | 105.3 | 6.7 | 6.1 | 5.662 |
| 100 | 12.4102 | 105.0 | 9.9 | 9.1 | 8.125 |
| 125 | 12.4138 | 104.6 | 12.7 | 11.7 | 10.282 |
| 150 | 12.4182 | 104.2 | 15.1 | 14.0 | 12.159 |
| 200 | 12.4286 | 103.3 | 18.9 | 17.5 | 15.188 |
| 250 | 12.4414 | 102.3 | 21.7 | 19.9 | 17.428 |
| 300 | 12.4555 | 101.3 | 23.8 | 21.6 | 19.082 |
| 350 | 12.4711 | 100.3 | 25.5 | 22.9 | 20.317 |
| 400 | 12.4875 | 99.2 | 26.9 | 23.8 | 21.254 |
| 450 | 12.5043 | 98.1 | 28.0 | 24.5 | 21.978 |
| 500 | 12.5223 | 97.0 | 29.0 | 25.0 | 22.551 |
| 600 | 12.5596 | 94.8 | 30.7 | 25.7 | 23.390 |
| 700 | 12.5992 | 92.6 | 32.2 | 26.2 | 23.976 |
| 800 | 12.6409 | 90.3 | 33.7 | 26.5 | 24.417 |
| 900 | 12.6846 | 87.9 | 35.1 | 26.7 | 24.772 |
| 1000 | 12.7298 | 85.5 | 36.6 | 26.9 | 25.076 |

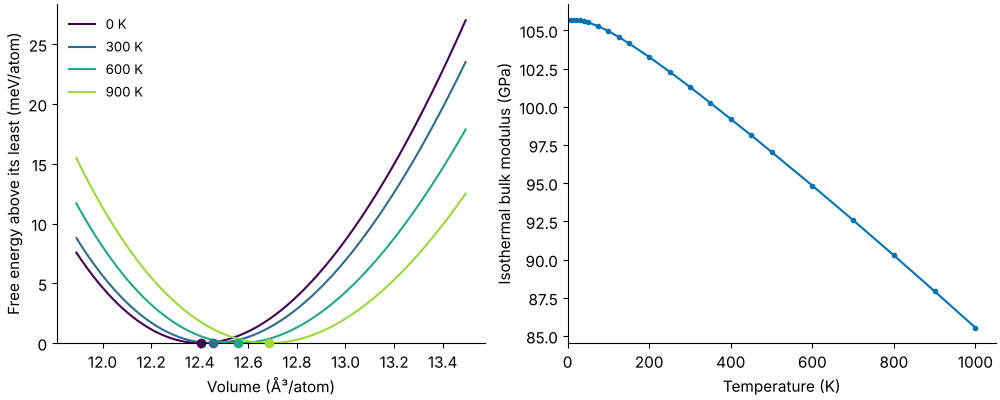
The fitted quasi-harmonic free energy of S1 against volume, each curve measured from its own lowest value, with a dot on each minimum that lies inside the range (left). The bulk modulus is the curvature at the minimum (right).

### Error bars

The first-order calculation was repeated with a supercell of 1380 atoms, a mesh of 8×6×4 and strains of ±1.0%. Its lowest mode is 0.44 THz. At 300 K the two runs give the following.

| Run | α along a (10⁻⁶/K) | along b | along c | α volume | γ = αBV/Cv | Static B (GPa) | Cp (J/(K mol of atoms)) | Entropy (J/(K mol of atoms)) |
| --- | --- | --- | --- | --- | --- | --- | --- | --- |
| Main | 13.83 | 5.02 | 2.84 | 21.64 | 0.92 | 108.30 | 19.00 | 19.76 |
| Repeated | 13.28 | 4.88 | 3.52 | 21.82 | 0.93 | 108.31 | 19.00 | 19.76 |

The fit over volume was repeated without an outer volume.

| Fit | B (GPa) | α volume (10⁻⁶/K) |
| --- | --- | --- |
| All volumes | 101.29 | 23.85 |
| Without the smallest | 102.02 | 23.66 |
| Without the largest | 101.57 | 23.77 |

The potential was tested against r²SCAN+rVV10 (with 3 of the cell's spins up and 3 down, and U = 1.70 eV on Mn, from the calculation of U) in a cell of 30 atoms of S1, at rest and with every atom moved at random by about 0.06 Å along each axis, one way and then the opposite way. The part of the forces that changes sign is harmonic, and the part that keeps its sign is anharmonic.

| Part | DFT's rms force (eV/Å) | The potential's over DFT's, by least squares | Rms miss |
| --- | --- | --- | --- |
| Harmonic | 1.9046 | 1.03 | 4% |
| Anharmonic | 0.8860 | 1.02 | 2% |

Scaling each set of constants to match DFT gives a further row. The expansion goes as the cubic constants over the square of the harmonic ones, γ as their plain ratio, B as the harmonic ones, and the entropy as −1.5R times their logarithm.

| Value | Source | Arithmetic | Change |
| --- | --- | --- | --- |
| Volume expansion, first order (10⁻⁶/K) | supercell, mesh and strain | 21.82 − 21.64 | 0.18 |
| Volume expansion, first order (10⁻⁶/K) | the two theories | 23.85 − 21.64 | 2.21 |
| Volume expansion, first order (10⁻⁶/K) | the potential against DFT | 21.64 × (1.03²/1.02 − 1) | 0.87 |
| Volume expansion, quasi-harmonic over volume (10⁻⁶/K) | the two theories | 21.64 − 23.85 | −2.21 |
| Volume expansion, quasi-harmonic over volume (10⁻⁶/K) | the fit's range | 23.66 − 23.85 | −0.19 |
| Volume expansion, quasi-harmonic over volume (10⁻⁶/K) | the potential against DFT | 23.85 × (1.03²/1.02 − 1) | 0.96 |
| Grüneisen parameter, αBV/Cv | supercell, mesh and strain | 0.93 − 0.92 | 0.01 |
| Grüneisen parameter, αBV/Cv | the two theories | 2.21 × 0.0426, which is BV/Cv in 10⁶ K | 0.09 |
| Grüneisen parameter, αBV/Cv | the potential against DFT | 0.92 × (1.03/1.02 − 1) | 0.01 |
| Cp (J/(K mol of atoms)) | supercell, mesh and strain | 19.00 − 19.00 | 0.00 |
| Cp (J/(K mol of atoms)) | the expansion's bar | 2 × 2.38/21.64 × 0.12, which is Cp − Cv | 0.03 |
| Vibrational entropy (J/(K mol of atoms)) | supercell, mesh and strain | 19.76 − 19.76 | 0.00 |
| Vibrational entropy (J/(K mol of atoms)) | the potential against DFT | 1.5R × ln 1.03 | 0.37 |
| Static bulk modulus (GPa) | supercell, mesh and strain | 108.31 − 108.30 | 0.01 |
| Static bulk modulus (GPa) | the potential against DFT | 108.30 × (1/1.03 − 1) | −3.15 |
| Bulk modulus, quasi-harmonic over volume (GPa) | the fit's range | 102.02 − 101.29 | 0.73 |
| Bulk modulus, quasi-harmonic over volume (GPa) | the potential against DFT | 101.29 × (1/1.03 − 1) | −2.95 |

A value's bar is the root of the sum of the squares of its changes, and at least one in the last place that is printed.

## The polymorph's values

| At 300 K | Value | Error bar | The bar covers |
| --- | --- | --- | --- |
| Volume expansion, first order (10⁻⁶/K) | 21.6 | ±2.4 | supercell, mesh and strain; the two theories; the potential against DFT |
| Volume expansion, quasi-harmonic over volume (10⁻⁶/K) | 23.8 | ±2.4 | the two theories; the fit's range; the potential against DFT |
| Grüneisen parameter, αBV/Cv | 0.92 | ±0.09 | supercell, mesh and strain; the two theories; the potential against DFT |
| Cp (J/(K mol of atoms)) | 19.00 | ±0.03 | supercell, mesh and strain; the expansion's bar |
| Vibrational entropy (J/(K mol of atoms)) | 19.76 | ±0.37 | supercell, mesh and strain; the potential against DFT |
| Static bulk modulus (GPa) | 108.3 | ±3.2 | supercell, mesh and strain; the potential against DFT |
| Bulk modulus, quasi-harmonic over volume (GPa) | 101.3 | ±3.0 | the fit's range; the potential against DFT |
| Cp (J/(g K)) | 0.493 | ±0.001 | supercell, mesh and strain; the expansion's bar |
| Debye temperature of the hot limit, from the mean square frequency (K) | 810 | not calculated | nothing |

The linear expansion of S1 at 300 K, to first order and in 10⁻⁶/K, is:

| Run | Along a | Along b | Along c | Least principal value | Middle | Greatest |
| --- | --- | --- | --- | --- | --- | --- |
| Main | 13.8 | 5.0 | 2.8 | 2.8 | 5.0 | 13.9 |
| Repeated with other settings | 13.3 | 4.9 | 3.5 | 3.5 | 4.9 | 13.4 |

As a test, six supercells were drawn from the harmonic phonons' own distribution of displacements, with zero-point motion. This is the rms force that the harmonic constants miss in them, as a share of the whole, at the first of 100, 300 and 600 K where it passes 40%. The test's supercell is smaller than the phonons', and has harmonic constants of its own. A large share need not shift an element's mean frequency much.

| T (K) | All atoms of S1 | O | S | Mn | Sn |
| --- | --- | --- | --- | --- | --- |
| 600 | 31% | 31% | 28% | 42% | 27% |

No bar covers anharmonicity beyond the quasi-harmonic level or the functional's error. The test against DFT enters only as overall ratios of the forces in a fixed cell, and strains nothing, so the potential's error can be far over these bars, most of all in the bulk modulus. The potential has no spins, so magnetic order, its heat capacity and its coupling to the lattice are left out. For Mn in S1 42% of the rms force isn't harmonic at 600 K, so that element's motion is rough from there. No separate long-range electric term is added to the phonons, so the splitting of longitudinal from transverse optical modes is missing at Γ and rough near it. Values above room temperature assume that the phase survives.
